# Polymorphs under pressure: Rb3Cu2SeBr3, polymorph S1

DFT here is VASP in r²SCAN+rVV10.

The nominal charges in Rb3Cu2SeBr3 are Rb +1, Cu +1, Se -2 and Br -1.

## The polymorphs of Rb3Cu2SeBr3 under pressure

Pressure favours the denser polymorph, since its free energy rises at a rate equal to its volume. All are counted from S1, which has the lowest free energy at 300 K among those calculated in DFT, though it need not have the lowest static energy. To first order, one that lies ΔF above it and differs in volume by ΔV overtakes it at P = −ΔF/ΔV, where one GPa times one Å³ is 6.2415 meV. The static energy ΔE gives a second estimate, without vibrations or the orderings' entropy.

No new runs are needed for this. A static energy is that of the polymorph's lowest state, as it was relaxed for the ranking in r²SCAN+rVV10, with no spin–orbit coupling, and a volume is the mean over its states by their shares at 300 K. The free energies are those of the polymorphs' ranking, which adds the learned potential's harmonic vibrations and the orderings' entropy to DFT's energies. A relaxation settles a volume only roughly, so a ΔV within a chosen 0.5%, here 0.165 Å³/atom, is taken to leave the crossing unresolved.

| polymorph | volume (Å³/atom) | ΔV (Å³/atom) | ΔF at 300 K (meV/atom) | static ΔE (meV/atom) | crossing at 300 K (GPa) | static crossing (GPa) |
| --- | --- | --- | --- | --- | --- | --- |
| S1 | 32.965 | 0.000 | 0.00 | 0.00 | — | — |
| S3 | 32.795 | -0.170 | +1.14 | +1.65 | 1.07 | 1.56 |
| S9 | 32.566 | -0.399 | +6.43 | +6.73 | 2.58 | 2.70 |
| S15 | 32.797 | -0.168 | +7.50 | +9.71 | above 3.3 | above 3.3 |
| S7 | 32.410 | -0.555 | +7.57 | +8.17 | 2.19 | 2.36 |
| S8 | 32.703 | -0.262 | +7.68 | +8.66 | above 3.3 | above 3.3 |
| S4 | 32.440 | -0.525 | +8.03 | +8.51 | 2.45 | 2.60 |
| S5 | 32.978 | +0.013 | +8.23 | +8.45 | unresolved | unresolved |
| S19 | 33.265 | +0.300 | +8.68 | +10.61 | none | none |
| S6 | 31.782 | -1.183 | +9.97 | +10.20 | 1.35 | 1.38 |
| S22 | 33.023 | +0.058 | +10.57 | +13.74 | unresolved | unresolved |
| S141 | 32.452 | -0.513 | +14.66 | +15.35 | above 3.3 | above 3.3 |
| S127 | 28.510 | -4.455 | +16.09 | +20.67 | 0.58 | 0.74 |
| S374 | 29.555 | -3.410 | +36.85 | +39.31 | 1.73 | 1.85 |

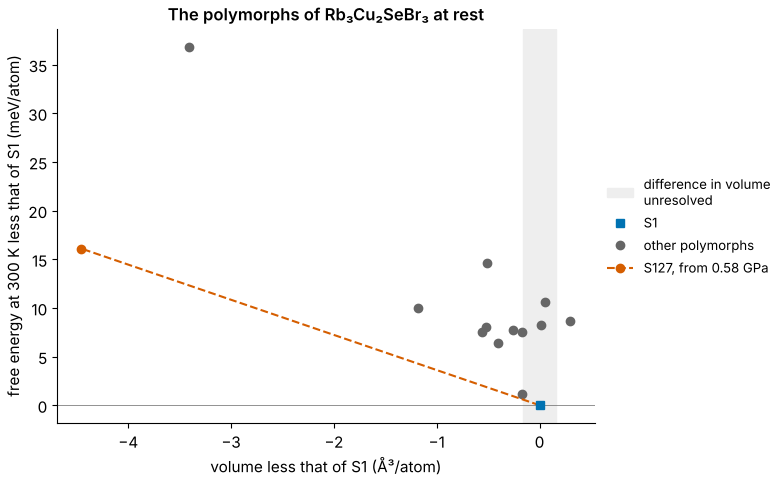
Each polymorph's free energy at 300 K against its static volume, both counted from those of S1. Pressure favours the points to the left. A dashed line leads to each polymorph that takes over, and its steepness is proportional to the pressure at which it does.

First order neglects that two polymorphs may compress differently, so it holds only at a pressure that is small beside the bulk modulus. That of S1 is 16.7 GPa, and the order is followed to a fifth of it, 3.3 GPa. At 300 K, S127 takes over from S1 at 16.09/(4.455 × 6.2415) = 0.58 GPa. Moving their difference in volume by 0.165 either way makes that 0.56 to 0.60 GPa, and each meV per atom of error in their free energies moves it by 0.04 GPa. Allowing for a volume that is up to 0.165 Å³/atom smaller than calculated, S3 might overtake S1 below 0.58 GPa.

### How far to trust it

The thermal terms are the learned potential's and harmonic, which is poor for a polymorph with soft modes, and nothing here measures their error. The volumes are static ones at rest, so thermal expansion is left out. Only polymorphs that were calculated in DFT are compared, so a denser one that is high at rest would be missed, and so would decomposition into other compounds.
